# Band edges against the vacuum: Ca5Mg4H14S2, polymorph F1

The nominal charges in Ca5Mg4H14S2 are Ca +2, Mg +2, H -1 and S -2.

## Set-up

The slabs are cut from polymorph F1, in its state F1-1, as DFT relaxed it. The slabs are those of the surface energies, with the same indices.

A crystal's levels have no zero of their own, so a slab ties them to the vacuum. A thin slab's own levels are moved by its faces and by confinement, so the crystal's edges are carried into it instead, by the potential at the cores of the atoms in its middle. The ionisation energy runs from the valence top to the vacuum, and the electron affinity from the conduction bottom. Both depend on the face, through its dipole.

## The crystal

In r²SCAN+rVV10 on a 4×3×3 mesh, VASP printed the potential at each atom's core, and the levels at the k-points of the two edges:

```
 average (electrostatic) potential at core
       1 -30.6233       2 -30.5081       3 -30.8526       4 -30.7257       5 -31.0264
       6 -31.0502       7 -31.0157       8 -30.8102       9 -31.4220      10 -30.7472
      11 -30.8361      12 -31.1115      13 -31.2904      14 -30.5656      15 -31.4495
      16 -30.6305      17 -31.2642      18 -30.7792      19 -30.9248      20 -31.0674
      21 -31.1134      22 -30.7536      23 -30.9384      24 -31.0034      25 -30.8842
      26 -30.9593      27 -31.2812      28 -30.5558      29 -40.6305      30 -40.4434
      31 -40.7937      32 -41.0434      33 -40.8212      34 -40.4135      35 -40.7761
      36 -40.8766      37-140.1548      38-140.1171      39-140.1893      40-140.2399
      41 -99.2610      42-100.2692      43 -99.7834      44 -99.9732      45-100.0314
      46 -99.8210      47-100.1074      48 -99.9245      49 -99.9829      50-100.0903

 k-point     4 :       0.0000    0.3333    0.0000
  band No.  band energies     occupation 
     82       1.9483      2.00000
     83       2.1512      2.00000
     84       2.6056      2.00000
     85       5.7784      0.00000
     86       5.9388      0.00000
     87       6.1310      0.00000

 k-point     9 :       0.2500    0.0000    0.3333
  band No.  band energies     occupation 
     82       1.8293      2.00000
     83       1.9140      2.00000
     84       2.3862      2.00000
     85       5.7427      0.00000
     86       6.1531      0.00000
     87       6.2118      0.00000
```

The highest filled level is 2.606 eV and the lowest empty one 5.743, on the crystal's own zero. The earlier run of this state, which is given with its DFT results, found on its k-mesh a top 0.000 eV above this one, so at 2.606 eV, and a gap of 3.138. The crystal's edges here are those of a k-mesh, which misses the true ones. The band structure's fine path has a gap of 3.09 eV, 2% narrower. With its edges, each ionisation energy is lower by 0.04 eV and each affinity higher by 0.01, which the ± leaves out. Any levels shifted by HSE06, and the barriers, move with them.

## The (001) face

The slab has 50 atoms in 1 repeat of the crystal, and as cut is 8.9 Å thick. No thicker one was run in DFT.

This is VASP's electrostatic energy of an electron, averaged over planes, on the slab's own zero. Each pair is a height above the slab's middle in Å and the energy in eV.

```
−11.48 3.146; −10.98 3.146; −10.48 3.145; −9.98 3.145; −9.48 3.145; −8.98 3.145; −8.48 3.145; −7.98 3.144; −7.48 3.143; −6.98 3.139; −6.48 3.123; −5.98 3.051; −5.48 2.755; −4.98 1.617; −4.48 −0.732; −3.98 −1.788; −3.48 −5.076; −2.98 −8.114; −2.48 −6.423; −1.98 −2.076; −1.48 −1.182; −0.98 −2.954; −0.48 −9.030; 0.02 −11.364; 0.52 −6.446; 1.02 −4.947; 1.52 −3.248; 2.02 −6.274; 2.52 −9.156; 3.02 −5.276; 3.52 −1.830; 4.02 −0.866; 4.52 0.210; 5.02 1.506; 5.52 2.668; 6.02 3.022; 6.52 3.113; 7.02 3.135; 7.52 3.140; 8.02 3.142; 8.52 3.142; 9.02 3.142; 9.52 3.142; 10.02 3.143; 10.52 3.143; 11.02 3.143; 11.52 3.143
```

The vacuum level, read 1.5 Å from the cell's edge, is 3.145 eV below the slab and 3.143 above it. It changes by 0.001 eV over the next 0.7 Å inward.

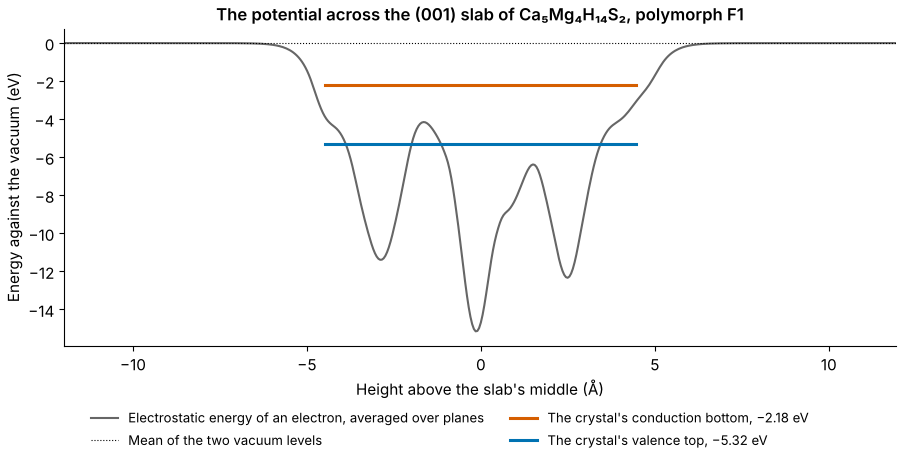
The potential across the (001) slab in r²SCAN+rVV10, with the crystal's band edges placed on it.

VASP printed the potential at each atom's core, and the levels at the k-points of the slab's highest filled one and its lowest empty one:

```
 average (electrostatic) potential at core
       1 -34.7256       2 -34.7053       3 -35.8589       4 -35.8575       5 -34.5625
       6 -34.5024       7 -35.2076       8 -35.3822       9 -36.2853      10 -36.2907
      11 -35.5106      12 -35.5370      13 -35.6978      14 -35.5910      15 -36.0591
      16 -36.1109      17 -36.1121      18 -35.9312      19 -35.3506      20 -36.0348
      21 -35.3590      22 -35.4781      23 -36.2150      24 -34.8710      25 -34.7845
      26 -35.1259      27 -35.2485      28 -35.2594      29 -45.5337      30 -45.4924
      31 -45.8106      32 -45.6542      33 -45.5017      34 -45.4666      35 -45.7204
      36 -45.9562      37-144.9043      38-144.9536      39-144.9202      40-144.9746
      41-104.8886      42-104.8340      43-104.8629      44-104.9091      45-104.0994
      46-104.8596      47-105.0476      48-105.0974      49-104.9547      50-105.0009

 k-point     3 :       0.0000    0.5000    0.0000
  band No.  band energies     occupation 
     82      -2.7002      2.00000
     83      -2.6176      2.00000
     84      -2.2519      2.00000
     85       0.8075      0.00000
     86       1.3511      0.00000
     87       1.4388      0.00000
```

The potential at each atom's core, in eV, is compared with that at the same site of the crystal. The atoms marked as inner give the shift between the two zeros, and the others show how far the face's influence reaches.

| Atom | Height (Å) | In the slab | In the crystal | Shift | Inner |
| --- | --- | --- | --- | --- | --- |
| H 3 | −4.54 | −35.859 | −31.113 | −4.745 |  |
| H 1 | −4.52 | −34.726 | −30.623 | −4.102 |  |
| H 2 | −4.51 | −34.705 | −30.631 | −4.075 |  |
| H 4 | −4.47 | −35.858 | −31.016 | −4.842 |  |
| Mg 29 | −4.14 | −45.534 | −40.443 | −5.090 |  |
| Mg 30 | −4.13 | −45.492 | −40.413 | −5.079 |  |
| H 5 | −3.55 | −34.562 | −30.925 | −3.638 |  |
| H 6 | −3.52 | −34.502 | −31.026 | −3.476 |  |
| H 7 | −3.24 | −35.208 | −30.810 | −4.397 |  |
| Ca 41 | −3.14 | −104.889 | −99.924 | −4.964 |  |
| Ca 42 | −3.08 | −104.834 | −99.783 | −5.051 |  |
| H 8 | −3.01 | −35.382 | −30.836 | −4.546 |  |
| Ca 44 | −2.60 | −104.909 | −100.031 | −4.878 |  |
| Ca 43 | −2.58 | −104.863 | −100.090 | −4.773 |  |
| H 9 | −2.50 | −36.285 | −31.450 | −4.836 |  |
| H 10 | −2.50 | −36.291 | −31.422 | −4.869 |  |
| H 11 | −2.10 | −35.511 | −30.726 | −4.785 |  |
| H 12 | −2.09 | −35.537 | −30.779 | −4.758 |  |
| H 13 | −1.26 | −35.698 | −30.938 | −4.759 | yes |
| H 14 | −1.22 | −35.591 | −30.884 | −4.707 | yes |
| Mg 31 | −1.11 | −45.811 | −41.043 | −4.767 | yes |
| Mg 32 | −0.96 | −45.654 | −40.877 | −4.778 | yes |
| S 37 | −0.28 | −144.904 | −140.155 | −4.750 | yes |
| S 38 | −0.26 | −144.954 | −140.189 | −4.764 | yes |
| Mg 33 | −0.17 | −45.502 | −40.794 | −4.708 | yes |
| Mg 34 | −0.16 | −45.467 | −40.776 | −4.691 | yes |
| S 39 | −0.02 | −144.920 | −140.240 | −4.680 | yes |
| S 40 | 0.05 | −144.975 | −140.117 | −4.858 | yes |
| H 15 | 0.66 | −36.059 | −31.281 | −4.778 | yes |
| H 16 | 0.75 | −36.111 | −31.290 | −4.820 | yes |
| Ca 45 | 0.87 | −104.099 | −99.261 | −4.838 | yes |
| Ca 46 | 0.98 | −104.860 | −99.821 | −5.039 | yes |
| H 17 | 1.76 | −36.112 | −31.111 | −5.001 |  |
| H 18 | 1.80 | −35.931 | −30.959 | −4.972 |  |
| Ca 47 | 2.24 | −105.048 | −100.107 | −4.940 |  |
| Ca 48 | 2.29 | −105.097 | −100.269 | −4.828 |  |
| H 21 | 2.49 | −35.359 | −30.566 | −4.793 |  |
| H 19 | 2.49 | −35.351 | −30.556 | −4.795 |  |
| Ca 50 | 2.68 | −105.001 | −99.983 | −5.018 |  |
| Ca 49 | 2.69 | −104.955 | −99.973 | −4.981 |  |
| H 20 | 2.77 | −36.035 | −31.264 | −4.771 |  |
| H 22 | 2.77 | −35.478 | −30.853 | −4.625 |  |
| H 23 | 3.19 | −36.215 | −31.003 | −5.212 |  |
| H 24 | 3.28 | −34.871 | −31.067 | −3.804 |  |
| H 25 | 3.29 | −34.785 | −31.050 | −3.734 |  |
| Mg 35 | 3.92 | −45.720 | −40.630 | −5.090 |  |
| H 26 | 4.08 | −35.126 | −30.508 | −4.618 |  |
| Mg 36 | 4.23 | −45.956 | −40.821 | −5.135 |  |
| H 27 | 4.86 | −35.248 | −30.747 | −4.501 |  |
| H 28 | 4.87 | −35.259 | −30.754 | −4.506 |  |

The 14 inner atoms' mean shift is −4.781 eV, with a scatter of 0.073 about a slope that, if it went on, would drop 0.29 eV from the middle to a side.

So the crystal's valence top lies at 2.606 + (−4.781) = −2.175 eV on the slab's zero. The ionisation energy is 3.144 − (−2.175) = 5.319 eV, as the mean of 5.32 below and 5.32 above. The electron affinity is that less the gap, 5.319 − 3.138 = 2.181 eV.

To test the mesh, the slab's starting geometry is run on 3×2×1 and on 4×3×1. The cores' potentials and the planar averages, on each in turn:

```
 average (electrostatic) potential at core
       1 -34.7815       2 -34.7672       3 -35.8780       4 -35.8935       5 -34.5658
       6 -34.5223       7 -35.2192       8 -35.3928       9 -36.3578      10 -36.3476
      11 -35.5710      12 -35.6034      13 -35.7400      14 -35.6293      15 -36.1025
      16 -36.1585      17 -36.1558      18 -35.9806      19 -35.4274      20 -36.0407
      21 -35.4476      22 -35.4719      23 -36.3032      24 -34.8461      25 -34.7777
      26 -35.1036      27 -35.2261      28 -35.1973      29 -45.5885      30 -45.5620
      31 -45.8234      32 -45.6973      33 -45.5252      34 -45.4782      35 -45.7265
      36 -45.9036      37-144.9163      38-144.9687      39-144.9723      40-145.0401
      41-104.9982      42-104.9054      43-104.8344      44-104.8720      45-104.1035
      46-104.8472      47-105.0535      48-105.1014      49-104.9932      50-105.0335

−10.48 3.118; −8.98 3.120; −7.48 3.123; −5.98 3.036; −4.48 −0.724; −2.98 −8.200; −1.48 −1.262; 0.02 −11.402; 1.52 −3.350; 3.02 −5.210; 4.52 0.271; 6.02 3.092; 7.52 3.205; 9.02 3.201; 10.52 3.198

 average (electrostatic) potential at core
       1 -34.7849       2 -34.7707       3 -35.8807       4 -35.8962       5 -34.5699
       6 -34.5264       7 -35.2224       8 -35.3958       9 -36.3609      10 -36.3506
      11 -35.5741      12 -35.6065      13 -35.7428      14 -35.6325      15 -36.1054
      16 -36.1617      17 -36.1586      18 -35.9835      19 -35.4303      20 -36.0443
      21 -35.4505      22 -35.4759      23 -36.3066      24 -34.8503      25 -34.7820
      26 -35.1067      27 -35.2293      28 -35.2004      29 -45.5910      30 -45.5646
      31 -45.8257      32 -45.6997      33 -45.5278      34 -45.4809      35 -45.7295
      36 -45.9064      37-144.9187      38-144.9712      39-144.9771      40-145.0442
      41-105.0005      42-104.9078      43-104.8368      44-104.8744      45-104.1052
      46-104.8489      47-105.0562      48-105.1042      49-104.9953      50-105.0358

−10.48 3.120; −8.98 3.123; −7.48 3.124; −5.98 3.033; −4.48 −0.727; −2.98 −8.202; −1.48 −1.265; 0.02 −11.405; 1.52 −3.352; 3.02 −5.213; 4.52 0.268; 6.02 3.090; 7.52 3.208; 9.02 3.206; 10.52 3.204
```

The vacuum level less the inner cores' mean is 3.158 − (−79.643) = 82.801 eV on the first, and 3.162 − (−79.646) = 82.808 on the second.

At each point of the relaxation the driver returned the mean vacuum level and the held cores' mean potential, in eV.

| Point | Vacuum | Cores | Difference |
| --- | --- | --- | --- |
| 1 | 3.158 | −79.643 | 82.801 |
| 2 | 3.144 | −79.615 | 82.759 |

For both energies the error in eV is 0.073 for the inner cores' scatter, 0.293 for the field inside, 0.042 for the last step of the relaxation and 0.007 for the mesh, which combine as √(0.073² + 0.293² + 0.042² + 0.007²) = 0.305. The slab's highest filled level lies 0.08 eV below the crystal's valence top. Within the atoms' spheres it is 69% H s, 17% S p and 8% Ca d, with 71% on the 64% of the atoms that lie within 2.5 Å of the outermost. The slab's lowest empty level lies 0.16 eV below the crystal's conduction bottom. Within the atoms' spheres it is 76% Ca d, 13% Ca s and 2% H p, with 66% on the 64% of the atoms that lie within 2.5 Å of the outermost.

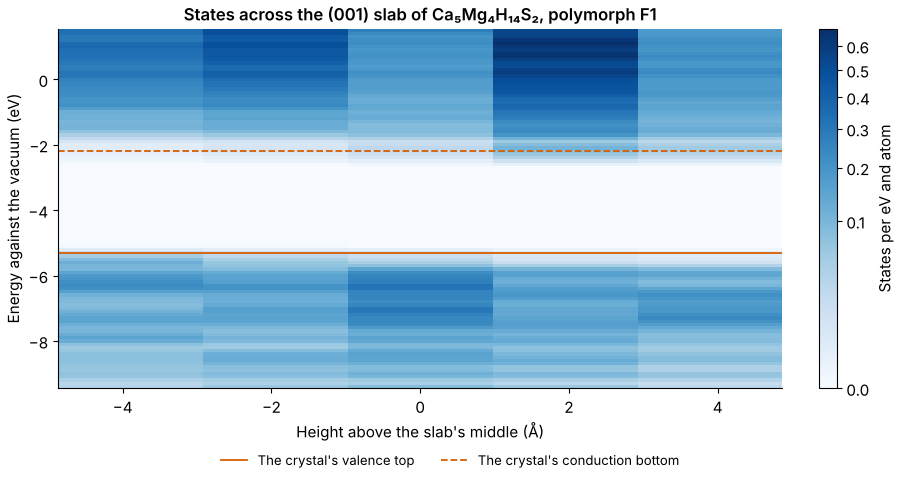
The density of states in slices across the (001) slab in r²SCAN+rVV10, counting only what lies within the atoms' spheres, with each atom shared between its two nearest slices. It comes from a 3×2×1 mesh with each level broadened by a Gaussian of 0.1 eV, so edges are blurred and a wide band can show false dips. The colour scale is stretched at its low end, so that faint states show.

These are the states per eV and atom near the edges, by slices of height in Å. Energies are in eV from the crystal's valence top.

| Energy | −4.9 to −2.9 | −2.9 to −1.0 | −1.0 to 1.0 | 1.0 to 2.9 | 2.9 to 4.9 |
| --- | --- | --- | --- | --- | --- |
| −2.48 | 0.123 | 0.089 | 0.121 | 0.106 | 0.083 |
| −2.28 | 0.100 | 0.097 | 0.183 | 0.156 | 0.134 |
| −2.08 | 0.148 | 0.147 | 0.238 | 0.160 | 0.209 |
| −1.88 | 0.130 | 0.148 | 0.267 | 0.133 | 0.215 |
| −1.68 | 0.093 | 0.163 | 0.308 | 0.142 | 0.193 |
| −1.48 | 0.091 | 0.116 | 0.225 | 0.126 | 0.171 |
| −1.28 | 0.111 | 0.127 | 0.256 | 0.191 | 0.214 |
| −1.08 | 0.214 | 0.205 | 0.315 | 0.167 | 0.142 |
| −0.88 | 0.218 | 0.165 | 0.274 | 0.117 | 0.090 |
| −0.68 | 0.182 | 0.154 | 0.254 | 0.158 | 0.143 |
| −0.48 | 0.100 | 0.087 | 0.146 | 0.105 | 0.090 |
| −0.28 | 0.118 | 0.066 | 0.045 | 0.018 | 0.012 |
| −0.08 | 0.051 | 0.028 | 0.017 | 0.007 | 0.004 |
| 0.12 | 0.003 | 0.002 | 0.001 | 0.000 | 0.000 |
| 0.32 | 0.000 | 0.000 | 0.000 | 0.000 | 0.000 |
| 0.52 | 0.000 | 0.000 | 0.000 | 0.000 | 0.000 |
| 0.72 | 0.000 | 0.000 | 0.000 | 0.000 | 0.000 |
| 0.92 | 0.000 | 0.000 | 0.000 | 0.000 | 0.000 |
| 1.72 | 0.000 | 0.000 | 0.000 | 0.000 | 0.000 |
| 1.92 | 0.000 | 0.000 | 0.000 | 0.000 | 0.000 |
| 2.12 | 0.000 | 0.000 | 0.000 | 0.000 | 0.000 |
| 2.32 | 0.000 | 0.000 | 0.000 | 0.000 | 0.000 |
| 2.52 | 0.000 | 0.000 | 0.000 | 0.000 | 0.000 |
| 2.72 | 0.000 | 0.000 | 0.000 | 0.001 | 0.001 |
| 2.92 | 0.001 | 0.002 | 0.009 | 0.041 | 0.021 |
| 3.12 | 0.002 | 0.005 | 0.018 | 0.078 | 0.040 |
| 3.32 | 0.003 | 0.007 | 0.020 | 0.083 | 0.043 |
| 3.52 | 0.023 | 0.033 | 0.041 | 0.112 | 0.055 |
| 3.72 | 0.073 | 0.092 | 0.089 | 0.236 | 0.125 |
| 3.92 | 0.106 | 0.125 | 0.087 | 0.214 | 0.112 |
| 4.12 | 0.114 | 0.148 | 0.127 | 0.279 | 0.113 |
| 4.32 | 0.119 | 0.147 | 0.114 | 0.301 | 0.132 |
| 4.52 | 0.210 | 0.241 | 0.141 | 0.378 | 0.148 |
| 4.72 | 0.202 | 0.230 | 0.120 | 0.364 | 0.160 |
| 4.92 | 0.225 | 0.272 | 0.157 | 0.459 | 0.191 |
| 5.12 | 0.246 | 0.315 | 0.169 | 0.478 | 0.179 |
| 5.32 | 0.264 | 0.342 | 0.174 | 0.499 | 0.185 |
| 5.52 | 0.311 | 0.409 | 0.215 | 0.601 | 0.235 |

## The hybrid's correction

A semilocal functional usually puts a crystal's filled levels too high and its gap too narrow. The effect of the hybrid HSE06 is found on a thin slab of 50 atoms cut on (001) and relaxed in PET-MAD, and on the crystal. Each is run in both functionals at one geometry, cutoff (500 eV) and mesh, so that those errors cancel. The slab gives the move of the valence top against the vacuum, and the crystal the change of the gap.

The thin slab in r²SCAN+rVV10, with its cycles, its levels at the two edges and its planar average:

```
       N       E                     dE             d eps       ncg     rms          rms(c)
DAV:   1    -0.308619268094E+03   -0.30862E+03   -0.69170E+00  1620   0.956E+00    0.303E+00
DAV:   2    -0.308633904837E+03   -0.14637E-01   -0.88710E-01  1725   0.336E+00    0.227E+00
DAV:   3    -0.308575831455E+03    0.58073E-01   -0.63375E-02  1755   0.972E-01    0.169E+00
DAV:   4    -0.308511338756E+03    0.64493E-01   -0.65922E-02  1830   0.102E+00    0.895E-01
DAV:   5    -0.308490240135E+03    0.21099E-01   -0.57433E-02  1665   0.798E-01    0.366E-01
DAV:   6    -0.308489354985E+03    0.88515E-03   -0.25098E-02  1605   0.567E-01    0.284E-01
DAV:   7    -0.308486956374E+03    0.23986E-02   -0.28736E-03  1650   0.235E-01    0.267E-01
DAV:   8    -0.308486354882E+03    0.60149E-03   -0.20760E-03  1335   0.145E-01    0.110E-01
DAV:   9    -0.308485991321E+03    0.36356E-03   -0.34232E-03  1170   0.151E-01    0.109E-01
DAV:  10    -0.308486152970E+03   -0.16165E-03   -0.75691E-04  1515   0.931E-02    0.787E-02
DAV:  11    -0.308486172917E+03   -0.19946E-04   -0.16393E-03  1290   0.113E-01    0.508E-02
DAV:  12    -0.308486248798E+03   -0.75881E-04   -0.55263E-04  1605   0.630E-02    0.532E-02
DAV:  13    -0.308486283107E+03   -0.34309E-04   -0.12175E-04  1290   0.352E-02    0.233E-02
DAV:  14    -0.308485888865E+03    0.39424E-03   -0.87800E-04  1110   0.603E-02    0.412E-02
DAV:  15    -0.308485930200E+03   -0.41335E-04   -0.70632E-05  1470   0.333E-02    0.355E-02
DAV:  16    -0.308485961664E+03   -0.31464E-04   -0.33161E-05  1155   0.175E-02    0.132E-02
DAV:  17    -0.308485858241E+03    0.10342E-03   -0.15637E-04  1125   0.260E-02    0.106E-02
DAV:  18    -0.308485884339E+03   -0.26097E-04   -0.11570E-05  1275   0.162E-02    0.866E-03
DAV:  19    -0.308486068445E+03   -0.18411E-03   -0.43500E-05  1050   0.175E-02    0.126E-02
DAV:  20    -0.308486213823E+03   -0.14538E-03   -0.40009E-05  1305   0.161E-02    0.155E-02
DAV:  21    -0.308486315894E+03   -0.10207E-03   -0.30560E-06  1140   0.916E-03    0.706E-03
DAV:  22    -0.308486565866E+03   -0.24997E-03   -0.15709E-05   960   0.120E-02    0.531E-03
DAV:  23    -0.308486629391E+03   -0.63526E-04   -0.30135E-06  1230   0.834E-03    0.425E-03
DAV:  24    -0.308486651010E+03   -0.21619E-04   -0.76185E-07  1215   0.547E-03    0.370E-03
DAV:  25    -0.308486745207E+03   -0.94198E-04   -0.70065E-06  1080   0.743E-03    0.152E-03
DAV:  26    -0.308486774793E+03   -0.29586E-04   -0.17728E-06  1245   0.652E-03    0.157E-03
DAV:  27    -0.308486782837E+03   -0.80440E-05   -0.65837E-07  1230   0.464E-03
   1 F= -.30848678E+03 E0= -.30848678E+03  d E =-.982815E-20

 k-point     3 :       0.0000    0.5000    0.0000
  band No.  band energies     occupation 
     82      -2.7557      2.00000
     83      -2.6434      2.00000
     84      -2.2838      2.00000
     85       0.7932      0.00000
     86       1.3264      0.00000
     87       1.4006      0.00000

−11.48 3.124; −10.98 3.124; −10.48 3.124; −9.98 3.124; −9.48 3.124; −8.98 3.125; −8.48 3.124; −7.98 3.124; −7.48 3.123; −6.98 3.120; −6.48 3.103; −5.98 3.032; −5.48 2.737; −4.98 1.604; −4.48 −0.730; −3.98 −1.691; −3.48 −4.812; −2.98 −8.205; −2.48 −6.713; −1.98 −2.257; −1.48 −1.266; −0.98 −3.005; −0.48 −9.073; 0.02 −11.406; 0.52 −6.490; 1.02 −5.006; 1.52 −3.354; 2.02 −6.431; 2.52 −9.189; 3.02 −5.217; 3.52 −1.795; 4.02 −0.857; 4.52 0.265; 5.02 1.563; 5.52 2.729; 6.02 3.088; 6.52 3.180; 7.02 3.202; 7.52 3.208; 8.02 3.209; 8.52 3.209; 9.02 3.209; 9.52 3.209; 10.02 3.209; 10.52 3.209; 11.02 3.209; 11.52 3.209
```

The crystal in r²SCAN+rVV10:

```
       N       E                     dE             d eps       ncg     rms          rms(c)
DAV:   1    -0.313628019512E+03   -0.31363E+03   -0.58430E+00  2700   0.861E+00    0.249E+00
DAV:   2    -0.313631078128E+03   -0.30586E-02   -0.32934E-01  3615   0.299E+00    0.179E+00
DAV:   3    -0.313619076962E+03    0.12001E-01   -0.32947E-02  3720   0.713E-01    0.132E+00
DAV:   4    -0.313616076572E+03    0.30004E-02   -0.92767E-03  3705   0.312E-01    0.337E-01
DAV:   5    -0.313615925355E+03    0.15122E-03   -0.28012E-03  3615   0.165E-01    0.974E-02
DAV:   6    -0.313615913341E+03    0.12014E-04   -0.32197E-04  3360   0.769E-02    0.481E-02
DAV:   7    -0.313615917946E+03   -0.46046E-05   -0.85593E-05  2670   0.240E-02
   1 F= -.31361592E+03 E0= -.31361592E+03  d E =-.654401E-34

 k-point     3 :       0.0000    0.5000    0.0000
  band No.  band energies     occupation 
     82       2.1049      2.00000
     83       2.1541      2.00000
     84       2.6524      2.00000
     85       5.8223      0.00000
     86       5.8961      0.00000
     87       6.2421      0.00000

 k-point     1 :       0.0000    0.0000    0.0000
  band No.  band energies     occupation 
     82       1.9200      2.00000
     83       2.0551      2.00000
     84       2.4275      2.00000
     85       5.7555      0.00000
     86       5.9041      0.00000
     87       6.0210      0.00000
```

The thin slab in HSE06, with its cycles, its levels at the two edges and its planar average:

```
       N       E                     dE             d eps       ncg     rms          rms(c)
DAV:   1    -0.249070189631E+03   -0.24907E+03   -0.45527E+00  1632   0.996E+00    0.413E+00
DAV:   2    -0.249141926936E+03   -0.71737E-01   -0.42354E-01  1788   0.217E+00    0.300E+00
DAV:   3    -0.249106518768E+03    0.35408E-01   -0.93771E-02  1596   0.123E+00    0.657E-01
DAV:   4    -0.249111113019E+03   -0.45943E-02   -0.34482E-02  1680   0.614E-01    0.458E-01
DAV:   5    -0.249109960131E+03    0.11529E-02   -0.25439E-03  1692   0.235E-01    0.145E-01
DAV:   6    -0.249109961948E+03   -0.18172E-05   -0.11582E-03  1632   0.877E-02    0.686E-02
DAV:   7    -0.249109929368E+03    0.32580E-04   -0.15389E-04  1776   0.473E-02    0.319E-02
DAV:   8    -0.249109941578E+03   -0.12210E-04   -0.11916E-04  1644   0.349E-02    0.119E-02
DAV:   9    -0.249109946037E+03   -0.44591E-05   -0.86044E-06  1176   0.142E-02
   1 F= -.24910995E+03 E0= -.24910995E+03  d E =-.124006E-15

 k-point     3 :       0.0000    0.5000    0.0000
  band No.  band energies     occupation 
     82      -3.1297      2.00000
     83      -3.0250      2.00000
     84      -2.6448      2.00000
     85       1.0654      0.00000
     86       1.5377      0.00000
     87       1.5827      0.00000

−11.48 3.109; −10.98 3.109; −10.48 3.109; −9.98 3.109; −9.48 3.109; −8.98 3.109; −8.48 3.109; −7.98 3.109; −7.48 3.108; −6.98 3.104; −6.48 3.087; −5.98 3.015; −5.48 2.723; −4.98 1.595; −4.48 −0.726; −3.98 −1.676; −3.48 −4.794; −2.98 −8.186; −2.48 −6.695; −1.98 −2.225; −1.48 −1.202; −0.98 −2.923; −0.48 −8.980; 0.02 −11.317; 0.52 −6.426; 1.02 −4.957; 1.52 −3.326; 2.02 −6.419; 2.52 −9.187; 3.02 −5.212; 3.52 −1.782; 4.02 −0.849; 4.52 0.260; 5.02 1.545; 5.52 2.707; 6.02 3.063; 6.52 3.154; 7.02 3.176; 7.52 3.181; 8.02 3.181; 8.52 3.181; 9.02 3.180; 9.52 3.180; 10.02 3.180; 10.52 3.179; 11.02 3.179; 11.52 3.179
```

The crystal in HSE06:

```
       N       E                     dE             d eps       ncg     rms          rms(c)
DAV:   1    -0.252903619427E+03   -0.25290E+03   -0.43018E+00  3144   0.101E+01    0.407E+00
DAV:   2    -0.252972807397E+03   -0.69188E-01   -0.42687E-01  3552   0.219E+00    0.295E+00
DAV:   3    -0.252935847036E+03    0.36960E-01   -0.98221E-02  3144   0.126E+00    0.686E-01
DAV:   4    -0.252940392611E+03   -0.45456E-02   -0.29920E-02  3360   0.623E-01    0.492E-01
DAV:   5    -0.252939287402E+03    0.11052E-02   -0.29970E-03  3372   0.243E-01    0.130E-01
DAV:   6    -0.252939376846E+03   -0.89444E-04   -0.93262E-04  3360   0.824E-02    0.725E-02
DAV:   7    -0.252939322542E+03    0.54304E-04   -0.96732E-05  3348   0.425E-02    0.373E-02
DAV:   8    -0.252939321115E+03    0.14269E-05   -0.13636E-04  3348   0.374E-02    0.130E-02
DAV:   9    -0.252939318616E+03    0.24996E-05   -0.11800E-05  2484   0.160E-02
   1 F= -.25293932E+03 E0= -.25293932E+03  d E =-.233111E-22

 k-point     3 :       0.0000    0.5000    0.0000
  band No.  band energies     occupation 
     82       1.7245      2.00000
     83       1.7513      2.00000
     84       2.2896      2.00000
     85       6.0783      0.00000
     86       6.1138      0.00000
     87       6.4708      0.00000

 k-point     6 :       0.3333    0.0000    0.5000
  band No.  band energies     occupation 
     82       1.4186      2.00000
     83       1.5310      2.00000
     84       1.9597      2.00000
     85       6.0048      0.00000
     86       6.3806      0.00000
     87       6.5635      0.00000
```

| eV | r²SCAN+rVV10 | HSE06 |
| --- | --- | --- |
| Slab (3×2×1): vacuum level | 3.167 | 3.144 |
| Slab: highest filled level | −2.284 | −2.645 |
| Slab: their difference | 5.451 | 5.789 |
| Crystal (3×2×2): highest filled level | 2.652 | 2.290 |
| Crystal: lowest empty level | 5.755 | 6.005 |
| Crystal: gap on that mesh | 3.103 | 3.715 |

HSE06 changes the ionisation energy by 5.789 − 5.451 = +0.338 eV, and the gap by +0.612 eV, to 3.75. The electron affinity therefore changes by −0.274 eV. These changes are applied to every face, which assumes that the thin slab's levels respond as the crystal's do. As a test, the thin slab's own gap goes from 3.077 to 3.710 eV, a change that differs from the crystal's by 0.021 eV. That is taken as the error of the shift, though it tests the gap and not the valence top alone.

## The alignment

| Face | Ionisation energy, r²SCAN+rVV10 (eV) | Electron affinity (eV) | Ionisation energy, shifted by HSE06 (eV) | Electron affinity (eV) |
| --- | --- | --- | --- | --- |
| (001) | 5.32 | 2.18 | 5.66 | 1.91 |

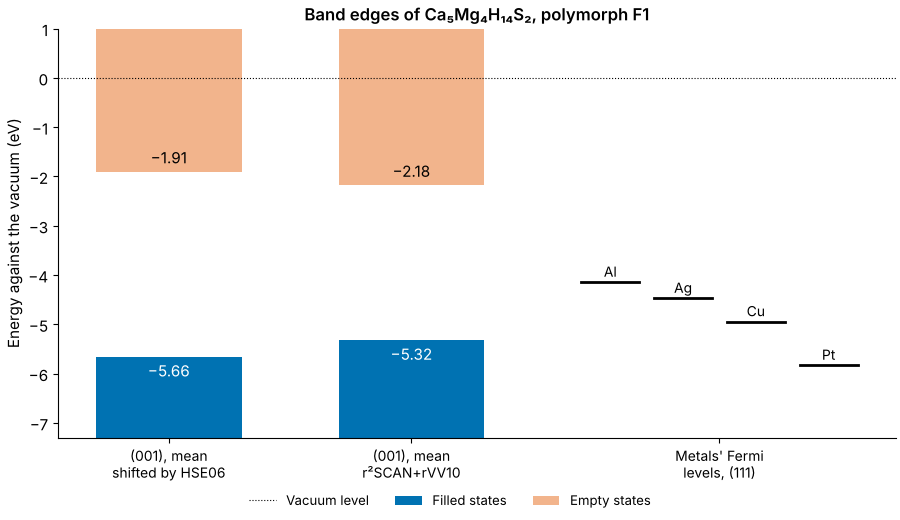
The band edges against the vacuum, face by face, beside the Fermi levels of metals as calculated in r²SCAN+rVV10. A mean is that of a slab's two unlike sides.

In r²SCAN+rVV10 the (001) slab has an empty level 0.16 eV below the conduction bottom, with 66% of it on the outer 60% of the atoms.

By the Schottky–Mott rule a metal of work function Φ has a barrier of Φ less the affinity for electrons, and of the ionisation energy less Φ for holes. A negative barrier means that carriers spill in. Real interfaces have states of their own, which draw the barriers toward a common value. The metals' work functions come from (111) slabs, calculated in r²SCAN+rVV10 by the same method. For each, the Fermi level and the planar average were:

```
Al, 9 layers, 20×20×1 mesh

 E-fermi :   4.0038     XC(G=0):  -7.6679     alpha+bet : -9.9940

−14.64 8.146; −13.14 8.146; −11.64 8.032; −10.14 3.371; −8.64 −3.695; −7.14 −11.490; −5.64 3.044; −4.14 −6.661; −2.64 −9.401; −1.14 3.188; 0.36 −9.142; 1.86 −6.858; 3.36 3.047; 4.86 −11.383; 6.36 −4.547; 7.86 2.814; 9.36 −13.411; 10.86 7.278; 12.36 8.130; 13.86 8.147; 15.36 8.145
```

So Al has 8.146 − (4.004) = 4.14 eV.

```
Ag, 9 layers, 20×20×1 mesh

 E-fermi :   3.0705     XC(G=0):  -8.9833     alpha+bet : -6.3007

−15.12 7.538; −13.62 7.537; −12.12 7.489; −10.62 5.384; −9.12 −10.134; −7.62 −4.396; −6.12 2.654; −4.62 −13.264; −3.12 0.235; −1.62 −0.237; −0.12 −13.071; 1.38 2.918; 2.88 −5.026; 4.38 −9.917; 5.88 3.656; 7.38 −9.875; 8.88 −4.741; 10.38 3.585; 11.88 7.450; 13.38 7.536; 14.88 7.538
```

So Ag has 7.538 − (3.070) = 4.47 eV.

```
Cu, 10 layers, 22×22×1 mesh

 E-fermi :   1.7365     XC(G=0):  -9.4817     alpha+bet : -7.3724

−14.81 6.679; −13.31 6.674; −11.81 6.627; −10.31 4.255; −8.81 −5.879; −7.31 −8.695; −5.81 −1.137; −4.31 0.255; −2.81 −7.567; −1.31 −7.301; 0.19 0.661; 1.69 −1.623; 3.19 −9.003; 4.69 −5.147; 6.19 1.355; 7.69 −3.765; 9.19 −9.046; 10.69 5.743; 12.19 6.656; 13.69 6.675; 15.19 6.680
```

So Cu has 6.679 − (1.736) = 4.94 eV.

```
Pt, 9 layers, 20×20×1 mesh

 E-fermi :   4.3449     XC(G=0): -10.1580     alpha+bet : -9.2344

−14.69 10.172; −13.19 10.170; −11.69 10.127; −10.19 6.765; −8.69 −10.223; −7.19 −10.721; −5.69 3.965; −4.19 −12.144; −2.69 −10.215; −1.19 3.995; 0.31 −12.902; 1.81 −9.117; 3.31 3.831; 4.81 −13.684; 6.31 −8.427; 7.81 4.113; 9.31 −14.334; 10.81 9.616; 12.31 10.164; 13.81 10.171; 15.31 10.172
```

So Pt has 10.172 − (4.345) = 5.83 eV.

The barriers are those on (001), as the mean of its two sides, in the HSE06-shifted levels, whose ionisation energy is 5.66 eV and affinity 1.91 eV.

| Metal | Φ on (111) (eV) | Barrier for electrons (eV) | Barrier for holes (eV) |
| --- | --- | --- | --- |
| Al | 4.14 | 2.24 | 1.51 |
| Ag | 4.47 | 2.56 | 1.19 |
| Cu | 4.94 | 3.04 | 0.71 |
| Pt | 5.83 | 3.92 | −0.17 |

## Wall times

VASP, r²SCAN+rVV10: the crystal of 50 atoms on a 4×3×3 mesh took 7 minutes on a machine with 16 CPU cores. VASP, HSE06 and r²SCAN+rVV10 together: the crystal of 50 atoms on a 3×2×2 mesh took 18 minutes on a machine with 60 CPU cores. VASP, HSE06 and r²SCAN+rVV10 together: the thin slab of 50 atoms on a 3×2×1 mesh took 27 minutes on a machine with 60 CPU cores.

## Result

On (001), the lowest of the faces that give band edges in DFT, the ionisation energy is 5.66 ± 0.31 eV and the electron affinity 1.91 ± 0.31 eV in the HSE06-shifted levels, with a gap of 3.75 eV. These are the means of its two unlike sides. The error in eV is 0.073 for the inner cores' scatter, 0.293 for the field inside, 0.042 for the last step of the relaxation, 0.007 for the mesh and 0.021 for the hybrid's shift, which combine as √(0.073² + 0.293² + 0.042² + 0.007² + 0.021²) = 0.306, and leaves out the functional's own. In r²SCAN+rVV10 they are 5.32 and 2.18 eV, which shows how much the functional matters.

By the Schottky–Mott rule, which ignores the interface's own states, the barrier for electrons from Al is 2.24 eV, and that for holes from Pt is none. Water's redox levels weren't simulated, so nothing is claimed about splitting it.

## Limits

The faces are clean and in vacuum. Water, adsorbates or another termination add dipoles, which would move these levels. Spin–orbit coupling is left out, and would move an edge that lies on a heavy element.
